# Thermal expansion and heat capacity: Ce2Zn3Te4F6, polymorph S1

The nominal charges in Ce2Zn3Te4F6 are Ce +4, Zn +2, Te -2 and F -1.

The phonons here are calculated in the learned interatomic potential that was used for the structure search.

A harmonic crystal doesn't expand. A real one does because its frequencies change with strain, so that straining it can lower the phonons' free energy at the cost of some elastic energy. Two routes are taken. The first expands to first order about the static structure, which gives every direction. The second finds the least of the free energy over several volumes, which also gives the bulk modulus against temperature, but it keeps the static shape of the cell at each volume. Neither includes the change of frequency that the phonons' own amplitudes bring.

## Polymorph S1

The structure (P2_1, 60 atoms) was taken from DFT and relaxed again in the learned potential, since phonons need a structure at rest in the forces that are used. Its volume went from 21.684 to 21.590 Å³ per atom, a change of −0.4%, and the furthest that an atom moved within the cell was 0.051 Å. The conventional cell is then a = 13.078, b = 7.264 and c = 14.845 Å, with α = 90.0°, β = 113.3° and γ = 90.0°.

The force constants come from moving each of the 60 atoms of the primitive cell by ±0.02 Å along three axes, in a supercell of 1860 atoms whose shortest repeat is 36.8 Å. On a mesh of 10×6×6 wave vectors, which avoids Γ, the frequencies reach 13.10 THz and average 5.46 THz. The lowest is 0.15 THz, so none is imaginary.

The mesh's modes are spread as follows, per atom of the crystal. Each mode is divided among the elements by their shares of its kinetic energy.

| Frequency (THz) | All | F | Zn | Te | Ce |
| --- | --- | --- | --- | --- | --- |
| 0.00 to 0.44 | 0.0030 | 0.0003 | 0.0006 | 0.0015 | 0.0007 |
| 0.44 to 0.87 | 0.0329 | 0.0022 | 0.0066 | 0.0183 | 0.0058 |
| 0.87 to 1.31 | 0.1223 | 0.0056 | 0.0291 | 0.0711 | 0.0165 |
| 1.31 to 1.75 | 0.1988 | 0.0091 | 0.0521 | 0.1034 | 0.0342 |
| 1.75 to 2.18 | 0.1991 | 0.0091 | 0.0533 | 0.0936 | 0.0431 |
| 2.18 to 2.62 | 0.1017 | 0.0065 | 0.0218 | 0.0508 | 0.0226 |
| 2.62 to 3.06 | 0.1171 | 0.0102 | 0.0264 | 0.0489 | 0.0316 |
| 3.06 to 3.49 | 0.1200 | 0.0148 | 0.0236 | 0.0415 | 0.0402 |
| 3.49 to 3.93 | 0.1579 | 0.0234 | 0.0217 | 0.0809 | 0.0319 |
| 3.93 to 4.37 | 0.1273 | 0.0318 | 0.0233 | 0.0517 | 0.0205 |
| 4.37 to 4.80 | 0.1323 | 0.0302 | 0.0506 | 0.0351 | 0.0165 |
| 4.80 to 5.24 | 0.1450 | 0.0310 | 0.0568 | 0.0406 | 0.0167 |
| 5.24 to 5.68 | 0.2330 | 0.0396 | 0.0961 | 0.0772 | 0.0200 |
| 5.68 to 6.11 | 0.1442 | 0.0484 | 0.0412 | 0.0434 | 0.0111 |
| 6.11 to 6.55 | 0.1976 | 0.0574 | 0.0861 | 0.0382 | 0.0159 |
| 6.55 to 6.99 | 0.0861 | 0.0703 | 0.0043 | 0.0013 | 0.0102 |
| 6.99 to 7.42 | 0.0995 | 0.0799 | 0.0023 | 0.0007 | 0.0166 |
| 7.42 to 7.86 | 0.1048 | 0.0935 | 0.0013 | 0.0005 | 0.0095 |
| 7.86 to 8.30 | 0.0944 | 0.0854 | 0.0011 | 0.0005 | 0.0075 |
| 8.30 to 8.73 | 0.0909 | 0.0850 | 0.0005 | 0.0002 | 0.0052 |
| 8.73 to 9.17 | 0.0844 | 0.0808 | 0.0003 | 0.0001 | 0.0032 |
| 9.17 to 9.61 | 0.0816 | 0.0778 | 0.0003 | 0.0002 | 0.0033 |
| 9.61 to 10.04 | 0.0779 | 0.0744 | 0.0002 | 0.0001 | 0.0031 |
| 10.04 to 10.48 | 0.0560 | 0.0528 | 0.0001 | 0.0000 | 0.0030 |
| 10.48 to 10.92 | 0.0506 | 0.0462 | 0.0001 | 0.0000 | 0.0042 |
| 10.92 to 11.35 | 0.0150 | 0.0138 | 0.0000 | 0.0000 | 0.0012 |
| 11.35 to 11.79 | 0.0131 | 0.0122 | 0.0001 | 0.0000 | 0.0009 |
| 11.79 to 12.23 | 0.0369 | 0.0347 | 0.0001 | 0.0000 | 0.0020 |
| 12.23 to 12.66 | 0.0498 | 0.0476 | 0.0001 | 0.0000 | 0.0020 |
| 12.66 to 13.10 | 0.0269 | 0.0259 | 0.0001 | 0.0000 | 0.0008 |

### Heat capacity and entropy

With x = hν/kT, a mode adds k·x²eˣ/(eˣ − 1)² to the heat capacity, k[x/(eˣ − 1) − ln(1 − e⁻ˣ)] to the entropy, and hν/2 + kT ln(1 − e⁻ˣ) to the free energy. These are averaged over the mesh, and given per atom. The mean square frequency is 38.93 THz², which corresponds to a Debye temperature of (h/k)·√(5⟨ν²⟩/3) = 387 K.

| T (K) | Free energy (meV) | Energy (meV) | Entropy (k) | Cv (k) | Cv (J/(g K)) |
| --- | --- | --- | --- | --- | --- |
| 0 | 33.89 | 33.89 | 0.0000 | 0.0000 | 0.0000 |
| 30 | 33.71 | 34.31 | 0.2324 | 0.4567 | 0.0517 |
| 40 | 33.44 | 34.80 | 0.3943 | 0.6789 | 0.0769 |
| 50 | 33.03 | 35.48 | 0.5694 | 0.8983 | 0.1018 |
| 75 | 31.31 | 37.97 | 1.0311 | 1.3971 | 0.1583 |
| 100 | 28.59 | 41.42 | 1.4892 | 1.7875 | 0.2025 |
| 125 | 24.91 | 45.60 | 1.9205 | 2.0736 | 0.2349 |
| 150 | 20.34 | 50.30 | 2.3178 | 2.2799 | 0.2583 |
| 200 | 8.81 | 60.74 | 3.0131 | 2.5397 | 0.2877 |
| 250 | −5.47 | 72.02 | 3.5969 | 2.6853 | 0.3042 |
| 300 | −22.06 | 83.80 | 4.0949 | 2.7730 | 0.3142 |
| 350 | −40.66 | 95.87 | 4.5269 | 2.8292 | 0.3206 |
| 400 | −61.00 | 108.15 | 4.9073 | 2.8672 | 0.3249 |
| 450 | −82.89 | 120.57 | 5.2466 | 2.8939 | 0.3279 |
| 500 | −106.16 | 133.08 | 5.5526 | 2.9134 | 0.3301 |
| 600 | −156.38 | 158.31 | 6.0862 | 2.9392 | 0.3330 |
| 700 | −210.83 | 183.71 | 6.5406 | 2.9551 | 0.3348 |
| 800 | −268.93 | 209.22 | 6.9359 | 2.9654 | 0.3360 |
| 900 | −330.24 | 234.81 | 7.2856 | 2.9726 | 0.3368 |
| 1000 | −394.39 | 260.45 | 7.5991 | 2.9778 | 0.3374 |

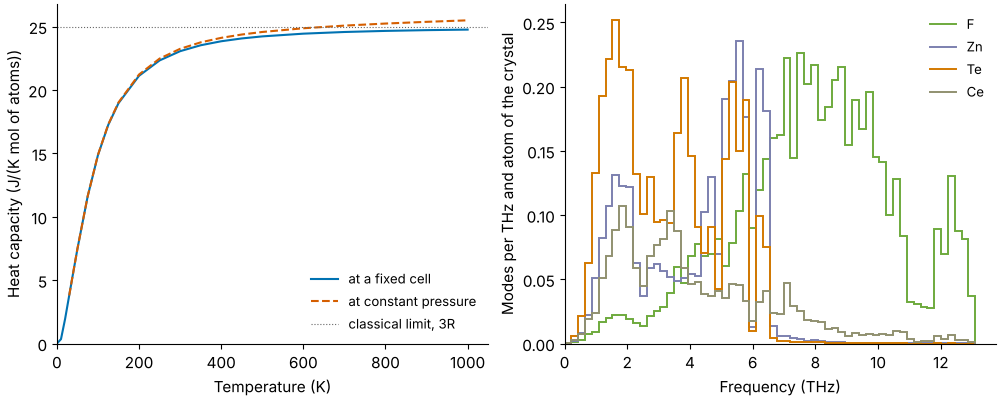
The lattice's heat capacity in S1 (left), and the density of the phonons from which it comes, divided among the elements by their shares of each mode's kinetic energy (right).

### Stiffness

The cell was strained by ±0.6% in each of the six Voigt directions, with shears as engineering strains, and its atoms were relaxed each time. x, y and z are the Cartesian axes in which the conventional cell's unit vectors are a = (1.000, 0.000, 0.000), b = (0.000, 1.000, 0.000), c = (−0.395, 0.000, 0.919). Stresses are in GPa, and positive in tension.

| Strain | xx | yy | zz | yz | xz | xy | Energy (meV/atom) | Largest shift (Å) |
| --- | --- | --- | --- | --- | --- | --- | --- | --- |
| +xx | 0.289 | 0.121 | 0.180 | 0.000 | −0.045 | 0.000 | 0.121 | 0.023 |
| −xx | −0.306 | −0.127 | −0.188 | 0.000 | 0.045 | 0.000 | 0.126 | 0.022 |
| +yy | 0.119 | 0.618 | 0.225 | 0.000 | −0.068 | 0.000 | 0.255 | 0.016 |
| −yy | −0.126 | −0.643 | −0.235 | 0.000 | 0.070 | 0.000 | 0.262 | 0.016 |
| +zz | 0.180 | 0.228 | 0.599 | 0.000 | −0.111 | 0.000 | 0.243 | 0.023 |
| −zz | −0.188 | −0.231 | −0.613 | 0.000 | 0.114 | 0.000 | 0.251 | 0.023 |
| +yz | −0.001 | −0.002 | −0.001 | 0.170 | 0.000 | −0.054 | 0.072 | 0.010 |
| −yz | −0.001 | −0.002 | −0.001 | −0.170 | 0.000 | 0.054 | 0.072 | 0.010 |
| +xz | −0.046 | −0.068 | −0.114 | 0.000 | 0.136 | 0.000 | 0.059 | 0.013 |
| −xz | 0.044 | 0.067 | 0.111 | 0.000 | −0.138 | 0.000 | 0.059 | 0.013 |
| +xy | 0.000 | 0.000 | 0.000 | −0.054 | 0.000 | 0.081 | 0.036 | 0.012 |
| −xy | 0.000 | 0.000 | 0.000 | 0.054 | 0.000 | −0.081 | 0.036 | 0.012 |

Each column of the stiffness is the difference between two such stresses over 0.012. So C₁₁ = (0.289 − (−0.306))/0.012 = 49.6 GPa. Making the matrix symmetric and giving it the relaxed structure's symmetry changes no entry by more than 0.2 GPa.

| C (GPa) | xx | yy | zz | yz | xz | xy |
| --- | --- | --- | --- | --- | --- | --- |
| xx | 49.6 | 20.6 | 30.6 | 0.0 | −7.6 | 0.0 |
| yy | 20.6 | 105.1 | 38.3 | 0.0 | −11.3 | 0.0 |
| zz | 30.6 | 38.3 | 101.1 | 0.0 | −18.7 | 0.0 |
| yz | 0.0 | 0.0 | 0.0 | 28.4 | 0.0 | −8.9 |
| xz | −7.6 | −11.3 | −18.7 | 0.0 | 22.8 | 0.0 |
| xy | 0.0 | 0.0 | 0.0 | −8.9 | 0.0 | 13.6 |

Its least eigenvalue is 9.4 GPa, so it resists every strain. Its inverse is the compliance S, and one over the sum of S's upper left nine entries is the static bulk modulus under even pressure, 36.6 GPa.

### Grüneisen parameters

The force constants were calculated again in each of the twelve strained cells. A mode with eigenvector e and angular frequency ω then has γᵢ = −⟨e|∂D/∂εᵢ|e⟩/(2ω²) = −∂ln ω/∂εᵢ, where D is the dynamical matrix, and its volume parameter is the mean of γ along x, y and z. The optical modes at Γ are these. Each tensor is given the relaxed structure's symmetry, since a supercell can have less. Modes within 0.005 THz share their mean. No separate long-range electric term is added to the phonons, so the splitting of longitudinal from transverse optical modes is missing at Γ and rough near it.

| Mode | THz | Mostly | γ xx | γ yy | γ zz | γ volume |
| --- | --- | --- | --- | --- | --- | --- |
| 4 | 0.77 | Ce 44% | 0.34 | 0.14 | −0.55 | −0.02 |
| 5 | 0.78 | Ce 47% | 1.88 | −0.47 | −2.25 | −0.28 |
| 6 | 1.02 | Te 72% | 1.16 | −2.16 | 0.44 | −0.19 |
| 7 | 1.07 | Te 70% | 1.79 | 0.40 | 0.03 | 0.74 |
| 8 | 1.10 | Te 67% | 0.95 | −1.65 | 0.33 | −0.12 |
| 9 | 1.14 | Te 71% | 1.46 | 0.59 | 0.98 | 1.01 |
| 10 | 1.20 | Ce 39% | −1.31 | −0.81 | −1.34 | −1.15 |
| 11 | 1.27 | Te 38% | 0.75 | −0.12 | 0.71 | 0.45 |
| 12 | 1.29 | Te 62% | 0.45 | 0.76 | −0.08 | 0.38 |
| 13 | 1.36 | Te 64% | 0.30 | 0.34 | 0.38 | 0.34 |
| 14 | 1.37 | Te 63% | 0.18 | 0.02 | 0.09 | 0.09 |
| 15 | 1.41 | Te 59% | 0.07 | −0.46 | −0.86 | −0.42 |
| 16 | 1.43 | Te 64% | 0.02 | −0.76 | −1.03 | −0.59 |
| 17 | 1.56 | Te 69% | 0.01 | 0.71 | 0.30 | 0.34 |
| 18 | 1.61 | Te 59% | −0.41 | −0.03 | −0.20 | −0.22 |
| 19 | 1.61 | Te 59% | −0.41 | −0.03 | −0.20 | −0.22 |
| 20 | 1.68 | Te 56% | 0.24 | −0.07 | 0.00 | 0.06 |
| 21 | 1.75 | Te 38% | −0.39 | −0.40 | −0.22 | −0.34 |
| 22 | 1.76 | Te 57% | −0.39 | −0.40 | −0.22 | −0.34 |
| 23 | 1.85 | Te 46% | −0.17 | −0.08 | 0.09 | −0.05 |
| 24 | 1.86 | Te 40% | −0.32 | −0.31 | −0.66 | −0.43 |
| 25 | 1.91 | Ce 48% | 0.25 | 0.21 | 0.21 | 0.22 |
| 26 | 1.99 | Te 51% | 0.73 | 0.19 | 0.29 | 0.40 |
| 27 | 2.00 | Ce 33% | 0.73 | 0.19 | 0.29 | 0.40 |
| 28 | 2.01 | Te 42% | 0.49 | 0.89 | 0.82 | 0.73 |
| 29 | 2.02 | Te 49% | 0.30 | 0.06 | 0.83 | 0.40 |
| 30 | 2.04 | Ce 53% | 0.50 | 0.83 | 1.01 | 0.78 |
| 31 | 2.04 | Ce 40% | 0.50 | 0.83 | 1.01 | 0.78 |
| 32 | 2.08 | Te 42% | −0.13 | −0.07 | 0.09 | −0.04 |
| 33 | 2.15 | Te 47% | 0.81 | 0.38 | 1.13 | 0.78 |
| 34 | 2.18 | Te 51% | 0.38 | −0.15 | 0.31 | 0.18 |
| 35 | 2.21 | Te 50% | 0.65 | 0.18 | 0.78 | 0.54 |
| 36 | 2.22 | Te 56% | 0.92 | 0.41 | 0.94 | 0.76 |
| 37 | 2.28 | Te 52% | 0.49 | −0.18 | 0.71 | 0.34 |
| 38 | 2.31 | Te 47% | 0.50 | 0.08 | 0.48 | 0.35 |
| 39 | 2.49 | Te 60% | 0.74 | 0.39 | 0.72 | 0.62 |
| 40 | 2.57 | Te 67% | 1.26 | 0.60 | 0.68 | 0.85 |
| 41 | 2.65 | Te 58% | 0.76 | 0.36 | 0.68 | 0.60 |
| 42 | 2.68 | Te 66% | 0.67 | 0.65 | 0.57 | 0.63 |
| 43 | 2.81 | Te 67% | 1.53 | 0.74 | 1.15 | 1.14 |
| 44 | 2.87 | Te 49% | 1.38 | 0.36 | 0.44 | 0.73 |
| 45 | 2.97 | Ce 61% | 0.83 | 1.65 | 1.28 | 1.25 |
| 46 | 3.00 | Te 65% | 0.81 | 0.81 | 1.02 | 0.88 |
| 47 | 3.00 | Te 32% | 0.81 | 0.81 | 1.02 | 0.88 |
| 48 | 3.15 | Zn 46% | 0.64 | 0.36 | 0.68 | 0.56 |
| 49 | 3.18 | Te 38% | 1.00 | 0.69 | 0.75 | 0.81 |
| 50 | 3.29 | Te 53% | 1.09 | 0.74 | 1.44 | 1.09 |
| 51 | 3.35 | Zn 36% | 0.39 | 0.52 | 0.75 | 0.55 |
| 52 | 3.37 | Te 42% | 0.78 | 0.03 | 0.84 | 0.55 |
| 53 | 3.45 | F 55% | 0.13 | 0.11 | 0.84 | 0.36 |
| 54 | 3.49 | Te 51% | 0.68 | 0.88 | 1.15 | 0.90 |
| 55 | 3.53 | Ce 53% | 0.30 | 0.63 | 0.87 | 0.60 |
| 56 | 3.59 | Te 78% | 1.25 | 0.91 | 1.44 | 1.20 |
| 57 | 3.62 | Te 62% | 1.14 | 0.38 | 1.25 | 0.92 |
| 58 | 3.71 | F 46% | 0.79 | 0.73 | 1.79 | 1.10 |
| 59 | 3.74 | Te 49% | 0.79 | 0.98 | 1.50 | 1.09 |
| 60 | 3.79 | Ce 34% | 0.79 | 0.68 | 1.53 | 1.00 |
| 61 | 3.84 | Te 74% | 0.66 | 0.78 | 1.04 | 0.82 |
| 62 | 3.85 | Te 61% | 0.67 | 0.41 | 0.58 | 0.55 |
| 63 | 3.87 | Te 44% | 0.78 | 0.64 | 0.93 | 0.79 |
| 64 | 3.88 | Te 70% | 0.87 | 0.90 | 1.46 | 1.08 |
| 65 | 3.91 | F 48% | 0.20 | 0.96 | 0.76 | 0.64 |
| 66 | 4.05 | F 55% | 0.59 | 0.90 | 1.45 | 0.98 |
| 67 | 4.12 | Te 52% | 0.85 | 0.93 | 1.26 | 1.01 |
| 68 | 4.14 | Te 51% | 0.62 | 1.22 | 0.95 | 0.93 |
| 69 | 4.16 | Te 59% | 0.76 | 1.21 | 1.46 | 1.14 |
| 70 | 4.24 | F 35% | 0.79 | 0.97 | 1.39 | 1.05 |
| 71 | 4.28 | F 46% | 0.39 | 1.05 | 0.99 | 0.81 |
| 72 | 4.43 | Zn 50% | 0.89 | 0.63 | 1.26 | 0.92 |
| 73 | 4.45 | Zn 52% | 0.72 | 0.84 | 0.86 | 0.81 |
| 74 | 4.51 | F 30% | 0.75 | 1.49 | 1.22 | 1.15 |
| 75 | 4.53 | Zn 34% | 1.16 | 1.14 | 0.96 | 1.09 |
| 76 | 4.65 | Ce 35% | 0.94 | 1.07 | 1.98 | 1.33 |
| 77 | 4.65 | Zn 56% | 0.94 | 1.07 | 1.98 | 1.33 |
| 78 | 4.76 | Zn 49% | 1.57 | 2.80 | 1.55 | 1.97 |
| 79 | 4.78 | Zn 61% | 1.07 | 0.53 | 1.99 | 1.20 |
| 80 | 4.85 | Ce 31% | 1.20 | 1.39 | 1.25 | 1.28 |
| 81 | 4.93 | F 59% | 0.34 | 1.03 | 0.99 | 0.79 |
| 82 | 4.94 | Ce 54% | 0.32 | 0.95 | 1.23 | 0.83 |
| 83 | 5.01 | F 52% | 0.72 | 0.88 | 1.23 | 0.94 |
| 84 | 5.12 | Zn 61% | 0.55 | 1.24 | 1.08 | 0.96 |
| 85 | 5.14 | Zn 54% | 0.82 | 1.78 | 1.03 | 1.21 |
| 86 | 5.16 | Zn 54% | 0.60 | 0.70 | 1.29 | 0.87 |
| 87 | 5.17 | Te 61% | 0.72 | 1.37 | 0.95 | 1.01 |
| 88 | 5.23 | Zn 50% | 0.77 | 1.22 | 1.53 | 1.17 |
| 89 | 5.25 | Zn 60% | 1.07 | 1.24 | 1.80 | 1.37 |
| 90 | 5.29 | Zn 50% | 0.85 | 1.23 | 1.60 | 1.23 |
| 91 | 5.34 | Zn 45% | 1.34 | 1.29 | 1.94 | 1.52 |
| 92 | 5.38 | Zn 47% | 0.64 | 0.68 | 1.32 | 0.88 |
| 93 | 5.39 | Te 67% | 0.64 | 0.68 | 1.32 | 0.88 |
| 94 | 5.46 | Zn 36% | 0.68 | 1.29 | 1.72 | 1.23 |
| 95 | 5.47 | Zn 54% | 0.88 | 0.68 | 1.28 | 0.95 |
| 96 | 5.50 | Zn 53% | 0.71 | 0.95 | 1.65 | 1.10 |
| 97 | 5.53 | Zn 39% | 0.90 | 0.98 | 1.48 | 1.12 |
| 98 | 5.55 | F 38% | 0.50 | 2.23 | 1.17 | 1.30 |
| 99 | 5.59 | Zn 54% | 0.83 | 0.98 | 1.62 | 1.14 |
| 100 | 5.61 | Zn 38% | 0.70 | 2.06 | 1.48 | 1.41 |
| 101 | 5.64 | Zn 42% | 0.79 | 1.36 | 1.89 | 1.35 |
| 102 | 5.65 | Zn 32% | 0.92 | 1.14 | 1.59 | 1.21 |
| 103 | 5.69 | Zn 52% | 0.86 | 0.90 | 1.43 | 1.06 |
| 104 | 5.72 | F 60% | 0.85 | 1.53 | 2.47 | 1.61 |
| 105 | 5.73 | Zn 51% | 0.90 | 1.16 | 1.65 | 1.23 |
| 106 | 5.81 | F 56% | 0.64 | 1.71 | 1.05 | 1.13 |
| 107 | 5.81 | Te 58% | 0.64 | 1.71 | 1.05 | 1.13 |
| 108 | 5.87 | Te 47% | 0.55 | 1.69 | 1.02 | 1.08 |
| 109 | 5.90 | F 77% | 0.65 | 1.77 | 2.56 | 1.66 |
| 110 | 5.97 | F 89% | 0.94 | 2.40 | 2.69 | 2.01 |
| 111 | 6.15 | Zn 59% | 1.02 | 1.63 | 1.16 | 1.27 |
| 112 | 6.16 | Zn 56% | 1.11 | 1.62 | 1.37 | 1.37 |
| 113 | 6.21 | Zn 67% | 1.20 | 1.33 | 1.52 | 1.35 |
| 114 | 6.25 | Zn 48% | 1.05 | 1.56 | 1.58 | 1.40 |
| 115 | 6.26 | F 40% | 0.72 | 2.23 | 1.46 | 1.47 |
| 116 | 6.28 | Zn 49% | 0.76 | 1.67 | 1.11 | 1.18 |
| 117 | 6.35 | Zn 63% | 0.84 | 0.96 | 1.47 | 1.09 |
| 118 | 6.41 | F 53% | 0.66 | 1.40 | 2.10 | 1.39 |
| 119 | 6.41 | F 53% | 1.06 | 1.23 | 2.12 | 1.47 |
| 120 | 6.43 | Zn 35% | 0.74 | 1.97 | 0.98 | 1.23 |
| 121 | 6.46 | F 54% | 0.58 | 2.35 | 0.81 | 1.25 |
| 122 | 6.52 | F 50% | 0.22 | 1.98 | 0.05 | 0.75 |
| 123 | 6.54 | Zn 41% | 0.69 | 1.01 | 1.47 | 1.06 |
| 124 | 6.68 | F 91% | 0.67 | 2.99 | 1.27 | 1.64 |
| 125 | 6.71 | F 78% | 1.59 | 1.34 | 3.34 | 2.09 |
| 126 | 6.75 | F 92% | 1.27 | 1.88 | 2.42 | 1.85 |
| 127 | 6.81 | F 88% | 0.89 | 2.00 | 1.55 | 1.48 |
| 128 | 7.00 | F 88% | 0.89 | 1.94 | 1.02 | 1.29 |
| 129 | 7.07 | F 72% | 0.85 | 1.34 | 2.08 | 1.42 |
| 130 | 7.10 | F 66% | 0.71 | 1.03 | 1.93 | 1.22 |
| 131 | 7.16 | F 88% | 0.46 | 2.14 | 0.55 | 1.05 |
| 132 | 7.28 | F 86% | 1.45 | 1.00 | 2.01 | 1.49 |
| 133 | 7.38 | F 91% | 0.58 | 1.87 | 1.65 | 1.36 |
| 134 | 7.42 | F 87% | 0.75 | 1.70 | 1.97 | 1.48 |
| 135 | 7.50 | F 91% | 0.58 | 1.73 | 1.55 | 1.29 |
| 136 | 7.51 | F 86% | 0.44 | 1.65 | 1.87 | 1.32 |
| 137 | 7.62 | F 88% | 0.88 | 1.05 | 1.62 | 1.19 |
| 138 | 7.71 | F 87% | 0.50 | 2.21 | 1.31 | 1.34 |
| 139 | 7.81 | F 86% | 0.43 | 1.43 | 1.81 | 1.23 |
| 140 | 8.02 | F 90% | 0.57 | 1.79 | 1.51 | 1.29 |
| 141 | 8.05 | F 93% | 0.83 | 1.08 | 1.92 | 1.28 |
| 142 | 8.16 | F 93% | 0.67 | 2.17 | 1.41 | 1.41 |
| 143 | 8.16 | F 95% | 0.67 | 2.17 | 1.41 | 1.41 |
| 144 | 8.31 | F 87% | 0.20 | 2.08 | 0.58 | 0.95 |
| 145 | 8.34 | F 86% | 0.53 | 1.20 | 1.10 | 0.94 |
| 146 | 8.41 | F 92% | 0.25 | 1.65 | 1.39 | 1.10 |
| 147 | 8.46 | F 97% | 0.62 | 1.41 | 1.05 | 1.03 |
| 148 | 8.50 | F 96% | 0.61 | 1.58 | 1.14 | 1.11 |
| 149 | 8.57 | F 93% | 0.47 | 1.51 | 1.49 | 1.16 |
| 150 | 8.60 | F 98% | 0.55 | 1.77 | 0.73 | 1.02 |
| 151 | 8.67 | F 97% | 0.38 | 1.46 | 1.16 | 1.00 |
| 152 | 8.74 | F 86% | 0.33 | 1.58 | 1.26 | 1.06 |
| 153 | 8.79 | F 93% | 0.40 | 1.75 | 1.22 | 1.12 |
| 154 | 8.80 | F 88% | 0.40 | 1.75 | 1.22 | 1.12 |
| 155 | 8.91 | F 95% | 0.66 | 0.88 | 1.19 | 0.91 |
| 156 | 8.96 | F 94% | 0.22 | 1.38 | 1.16 | 0.92 |
| 157 | 9.11 | F 98% | 0.24 | 0.45 | 1.35 | 0.68 |
| 158 | 9.13 | F 96% | 0.43 | 1.11 | 1.05 | 0.86 |
| 159 | 9.25 | F 93% | 0.55 | 0.71 | 1.21 | 0.82 |
| 160 | 9.30 | F 96% | 0.73 | 1.25 | 0.87 | 0.95 |
| 161 | 9.39 | F 96% | 0.48 | 0.53 | 1.25 | 0.75 |
| 162 | 9.65 | F 96% | 0.81 | 0.88 | 0.65 | 0.78 |
| 163 | 9.65 | F 96% | 0.81 | 0.88 | 0.65 | 0.78 |
| 164 | 9.76 | F 97% | 0.78 | 1.01 | 0.71 | 0.83 |
| 165 | 9.89 | F 94% | 0.49 | 1.04 | 0.68 | 0.74 |
| 166 | 9.96 | F 97% | 0.54 | 0.87 | 0.74 | 0.72 |
| 167 | 9.96 | F 96% | 0.55 | 0.82 | 0.57 | 0.65 |
| 168 | 10.14 | F 97% | 1.02 | 0.80 | 0.40 | 0.74 |
| 169 | 10.41 | F 92% | 0.34 | 0.44 | 0.87 | 0.55 |
| 170 | 10.56 | F 98% | 0.31 | 2.07 | 0.43 | 0.94 |
| 171 | 10.73 | F 91% | 0.14 | 0.61 | 0.87 | 0.54 |
| 172 | 10.99 | F 90% | 0.18 | 0.39 | 0.90 | 0.49 |
| 173 | 11.30 | F 96% | 0.21 | 0.34 | 0.75 | 0.43 |
| 174 | 11.79 | F 91% | 0.22 | 1.05 | 0.97 | 0.75 |
| 175 | 11.83 | F 92% | 0.34 | 0.67 | 0.92 | 0.65 |
| 176 | 12.40 | F 97% | 0.14 | 1.07 | 0.74 | 0.65 |
| 177 | 12.41 | F 95% | 0.24 | 1.03 | 0.72 | 0.66 |
| 178 | 12.68 | F 99% | 0.18 | 1.37 | 0.52 | 0.69 |
| 179 | 12.74 | F 99% | 0.19 | 1.51 | 0.46 | 0.72 |
| 180 | 12.93 | F 98% | 0.29 | 1.46 | 0.46 | 0.74 |

Over the whole mesh, with the branches numbered by frequency at each wave vector:

| Branch | Range (THz) | Mean γ | Its standard deviation | Heat capacity at 300 K (k) | Mostly |
| --- | --- | --- | --- | --- | --- |
| 1 | 0.15 to 0.93 | 0.45 | 0.51 | 0.999 | Te 58% |
| 2 | 0.22 to 0.94 | 0.70 | 0.36 | 0.999 | Te 65% |
| 3 | 0.39 to 1.10 | 0.54 | 0.53 | 0.998 | Te 60% |
| 4 | 0.71 to 1.13 | 0.31 | 0.42 | 0.998 | Te 57% |
| 5 | 0.79 to 1.17 | 0.06 | 0.40 | 0.998 | Te 58% |
| 6 | 0.98 to 1.20 | 0.03 | 0.46 | 0.997 | Te 58% |
| 7 | 1.02 to 1.30 | 0.07 | 0.38 | 0.997 | Te 55% |
| 8 | 1.08 to 1.32 | −0.10 | 0.29 | 0.997 | Te 55% |
| 9 | 1.10 to 1.35 | −0.16 | 0.36 | 0.997 | Te 55% |
| 10 | 1.16 to 1.40 | −0.26 | 0.33 | 0.996 | Te 54% |
| 11 | 1.20 to 1.42 | −0.17 | 0.33 | 0.996 | Te 53% |
| 12 | 1.28 to 1.45 | −0.23 | 0.26 | 0.996 | Te 52% |
| 13 | 1.34 to 1.50 | −0.23 | 0.30 | 0.996 | Te 52% |
| 14 | 1.39 to 1.53 | −0.21 | 0.22 | 0.995 | Te 54% |
| 15 | 1.42 to 1.56 | −0.17 | 0.22 | 0.995 | Te 53% |
| 16 | 1.45 to 1.59 | −0.19 | 0.22 | 0.995 | Te 52% |
| 17 | 1.54 to 1.62 | −0.17 | 0.26 | 0.995 | Te 51% |
| 18 | 1.57 to 1.65 | −0.19 | 0.28 | 0.995 | Te 51% |
| 19 | 1.60 to 1.67 | −0.02 | 0.28 | 0.994 | Te 53% |
| 20 | 1.64 to 1.72 | −0.04 | 0.24 | 0.994 | Te 50% |
| 21 | 1.67 to 1.76 | −0.01 | 0.20 | 0.994 | Te 50% |
| 22 | 1.71 to 1.78 | −0.02 | 0.20 | 0.993 | Te 48% |
| 23 | 1.75 to 1.84 | −0.02 | 0.22 | 0.993 | Te 46% |
| 24 | 1.78 to 1.87 | 0.04 | 0.23 | 0.993 | Te 46% |
| 25 | 1.82 to 1.90 | 0.06 | 0.22 | 0.993 | Te 44% |
| 26 | 1.85 to 1.96 | 0.10 | 0.21 | 0.992 | Te 46% |
| 27 | 1.89 to 1.98 | 0.09 | 0.18 | 0.992 | Te 47% |
| 28 | 1.91 to 2.01 | 0.14 | 0.17 | 0.992 | Te 48% |
| 29 | 1.95 to 2.04 | 0.30 | 0.19 | 0.992 | Te 47% |
| 30 | 1.98 to 2.06 | 0.26 | 0.18 | 0.991 | Te 47% |
| 31 | 2.03 to 2.15 | 0.41 | 0.27 | 0.991 | Te 45% |
| 32 | 2.07 to 2.19 | 0.43 | 0.27 | 0.990 | Te 50% |
| 33 | 2.11 to 2.27 | 0.51 | 0.21 | 0.990 | Te 51% |
| 34 | 2.13 to 2.32 | 0.57 | 0.24 | 0.990 | Te 53% |
| 35 | 2.17 to 2.35 | 0.72 | 0.18 | 0.989 | Te 49% |
| 36 | 2.20 to 2.46 | 0.71 | 0.31 | 0.989 | Te 44% |
| 37 | 2.25 to 2.51 | 0.74 | 0.21 | 0.988 | Te 50% |
| 38 | 2.29 to 2.55 | 0.76 | 0.18 | 0.987 | Te 57% |
| 39 | 2.34 to 2.66 | 0.83 | 0.17 | 0.986 | Te 47% |
| 40 | 2.50 to 2.70 | 0.91 | 0.17 | 0.986 | Te 45% |
| 41 | 2.58 to 2.76 | 0.84 | 0.15 | 0.985 | Te 50% |
| 42 | 2.66 to 2.81 | 0.88 | 0.20 | 0.984 | Te 49% |
| 43 | 2.74 to 2.90 | 0.98 | 0.22 | 0.983 | Te 37% |
| 44 | 2.81 to 2.93 | 0.85 | 0.13 | 0.983 | Te 41% |
| 45 | 2.85 to 3.01 | 0.92 | 0.19 | 0.982 | Ce 37% |
| 46 | 2.96 to 3.06 | 0.70 | 0.16 | 0.981 | Te 37% |
| 47 | 3.02 to 3.12 | 0.81 | 0.13 | 0.980 | Te 40% |
| 48 | 3.06 to 3.17 | 0.81 | 0.12 | 0.980 | Te 41% |
| 49 | 3.12 to 3.24 | 0.85 | 0.11 | 0.979 | Te 35% |
| 50 | 3.18 to 3.29 | 0.94 | 0.09 | 0.978 | Te 36% |
| 51 | 3.24 to 3.36 | 0.86 | 0.10 | 0.977 | Ce 35% |
| 52 | 3.31 to 3.43 | 0.82 | 0.14 | 0.976 | Ce 37% |
| 53 | 3.35 to 3.48 | 0.81 | 0.13 | 0.975 | Ce 37% |
| 54 | 3.38 to 3.55 | 0.86 | 0.12 | 0.975 | Ce 38% |
| 55 | 3.49 to 3.59 | 0.87 | 0.14 | 0.974 | Ce 35% |
| 56 | 3.54 to 3.63 | 0.86 | 0.15 | 0.973 | Te 46% |
| 57 | 3.60 to 3.66 | 0.94 | 0.10 | 0.972 | Te 59% |
| 58 | 3.62 to 3.73 | 0.87 | 0.10 | 0.972 | Te 50% |
| 59 | 3.66 to 3.78 | 0.78 | 0.17 | 0.971 | Te 41% |
| 60 | 3.68 to 3.80 | 0.93 | 0.09 | 0.970 | Te 60% |
| 61 | 3.76 to 3.85 | 0.89 | 0.12 | 0.970 | Te 63% |
| 62 | 3.78 to 3.93 | 0.93 | 0.11 | 0.969 | Te 60% |
| 63 | 3.82 to 3.97 | 0.94 | 0.09 | 0.968 | Te 56% |
| 64 | 3.88 to 3.98 | 0.94 | 0.09 | 0.968 | Te 56% |
| 65 | 3.94 to 4.04 | 0.98 | 0.08 | 0.967 | Te 47% |
| 66 | 3.99 to 4.09 | 0.95 | 0.09 | 0.966 | Te 41% |
| 67 | 4.09 to 4.14 | 0.94 | 0.09 | 0.965 | Te 42% |
| 68 | 4.12 to 4.22 | 0.99 | 0.10 | 0.964 | Te 40% |
| 69 | 4.15 to 4.28 | 0.99 | 0.09 | 0.963 | Te 42% |
| 70 | 4.22 to 4.31 | 0.95 | 0.09 | 0.962 | Te 34% |
| 71 | 4.26 to 4.42 | 0.95 | 0.13 | 0.961 | F 32% |
| 72 | 4.38 to 4.44 | 0.87 | 0.09 | 0.960 | Zn 43% |
| 73 | 4.43 to 4.49 | 0.89 | 0.08 | 0.959 | Zn 43% |
| 74 | 4.46 to 4.63 | 1.02 | 0.10 | 0.957 | F 37% |
| 75 | 4.48 to 4.71 | 1.13 | 0.16 | 0.956 | F 44% |
| 76 | 4.56 to 4.74 | 1.32 | 0.31 | 0.955 | Zn 33% |
| 77 | 4.65 to 4.77 | 1.46 | 0.28 | 0.954 | Zn 50% |
| 78 | 4.72 to 4.80 | 1.50 | 0.19 | 0.953 | Zn 42% |
| 79 | 4.75 to 4.83 | 1.46 | 0.27 | 0.953 | Zn 47% |
| 80 | 4.80 to 4.90 | 1.22 | 0.06 | 0.952 | Zn 46% |
| 81 | 4.84 to 5.02 | 1.04 | 0.13 | 0.950 | F 47% |
| 82 | 4.90 to 5.12 | 1.18 | 0.12 | 0.948 | F 43% |
| 83 | 4.97 to 5.14 | 1.07 | 0.11 | 0.947 | F 34% |
| 84 | 5.11 to 5.16 | 1.13 | 0.09 | 0.946 | Zn 49% |
| 85 | 5.14 to 5.19 | 1.12 | 0.09 | 0.945 | Zn 50% |
| 86 | 5.15 to 5.20 | 1.05 | 0.10 | 0.945 | Zn 50% |
| 87 | 5.17 to 5.25 | 1.08 | 0.09 | 0.944 | Zn 44% |
| 88 | 5.22 to 5.27 | 1.12 | 0.09 | 0.943 | Zn 44% |
| 89 | 5.25 to 5.28 | 1.15 | 0.10 | 0.943 | Zn 47% |
| 90 | 5.27 to 5.31 | 1.17 | 0.08 | 0.942 | Zn 39% |
| 91 | 5.32 to 5.39 | 1.10 | 0.15 | 0.941 | Zn 31% |
| 92 | 5.33 to 5.42 | 1.03 | 0.11 | 0.941 | Te 40% |
| 93 | 5.37 to 5.45 | 1.04 | 0.10 | 0.940 | Te 40% |
| 94 | 5.40 to 5.47 | 1.05 | 0.10 | 0.939 | Te 43% |
| 95 | 5.41 to 5.50 | 1.18 | 0.10 | 0.939 | Zn 48% |
| 96 | 5.48 to 5.52 | 1.09 | 0.07 | 0.938 | Zn 47% |
| 97 | 5.50 to 5.55 | 1.10 | 0.10 | 0.937 | Zn 48% |
| 98 | 5.52 to 5.58 | 1.02 | 0.16 | 0.937 | Zn 50% |
| 99 | 5.56 to 5.60 | 1.00 | 0.13 | 0.936 | Zn 51% |
| 100 | 5.58 to 5.67 | 1.14 | 0.18 | 0.935 | Zn 36% |
| 101 | 5.61 to 5.69 | 1.12 | 0.15 | 0.935 | Zn 34% |
| 102 | 5.64 to 5.70 | 1.27 | 0.16 | 0.934 | Zn 38% |
| 103 | 5.67 to 5.72 | 1.23 | 0.13 | 0.933 | Zn 44% |
| 104 | 5.70 to 5.77 | 1.20 | 0.14 | 0.933 | Zn 41% |
| 105 | 5.73 to 5.79 | 1.04 | 0.17 | 0.932 | Te 42% |
| 106 | 5.74 to 5.83 | 0.84 | 0.17 | 0.931 | Te 57% |
| 107 | 5.78 to 5.89 | 1.11 | 0.18 | 0.930 | Te 40% |
| 108 | 5.80 to 5.93 | 1.49 | 0.32 | 0.930 | F 50% |
| 109 | 5.88 to 5.99 | 1.61 | 0.19 | 0.929 | F 65% |
| 110 | 5.88 to 6.10 | 1.70 | 0.35 | 0.927 | F 71% |
| 111 | 6.07 to 6.17 | 1.41 | 0.15 | 0.923 | Zn 45% |
| 112 | 6.16 to 6.18 | 1.35 | 0.08 | 0.923 | Zn 54% |
| 113 | 6.17 to 6.22 | 1.54 | 0.17 | 0.922 | Zn 39% |
| 114 | 6.21 to 6.26 | 1.44 | 0.09 | 0.921 | Zn 48% |
| 115 | 6.25 to 6.29 | 1.40 | 0.07 | 0.920 | Zn 52% |
| 116 | 6.25 to 6.32 | 1.44 | 0.12 | 0.920 | F 38% |
| 117 | 6.31 to 6.39 | 1.26 | 0.21 | 0.918 | Zn 40% |
| 118 | 6.35 to 6.40 | 1.19 | 0.07 | 0.918 | Zn 48% |
| 119 | 6.37 to 6.44 | 1.25 | 0.16 | 0.917 | Zn 45% |
| 120 | 6.40 to 6.47 | 1.18 | 0.12 | 0.916 | Zn 41% |
| 121 | 6.47 to 6.52 | 1.22 | 0.20 | 0.915 | Zn 37% |
| 122 | 6.50 to 6.56 | 1.33 | 0.29 | 0.914 | F 44% |
| 123 | 6.54 to 6.68 | 1.49 | 0.27 | 0.912 | F 71% |
| 124 | 6.67 to 6.76 | 1.70 | 0.14 | 0.909 | F 83% |
| 125 | 6.71 to 6.81 | 1.84 | 0.13 | 0.908 | F 86% |
| 126 | 6.75 to 6.86 | 1.73 | 0.19 | 0.906 | F 86% |
| 127 | 6.82 to 6.98 | 1.46 | 0.09 | 0.904 | F 81% |
| 128 | 6.97 to 7.06 | 1.41 | 0.13 | 0.901 | F 82% |
| 129 | 7.02 to 7.12 | 1.36 | 0.11 | 0.900 | F 82% |
| 130 | 7.09 to 7.17 | 1.25 | 0.15 | 0.898 | F 77% |
| 131 | 7.15 to 7.29 | 1.25 | 0.12 | 0.896 | F 80% |
| 132 | 7.17 to 7.31 | 1.30 | 0.13 | 0.895 | F 75% |
| 133 | 7.32 to 7.47 | 1.26 | 0.10 | 0.891 | F 85% |
| 134 | 7.40 to 7.48 | 1.27 | 0.09 | 0.890 | F 87% |
| 135 | 7.48 to 7.62 | 1.18 | 0.10 | 0.888 | F 88% |
| 136 | 7.52 to 7.66 | 1.16 | 0.10 | 0.886 | F 89% |
| 137 | 7.58 to 7.74 | 1.22 | 0.13 | 0.884 | F 89% |
| 138 | 7.65 to 7.85 | 1.21 | 0.10 | 0.882 | F 89% |
| 139 | 7.77 to 7.90 | 1.19 | 0.10 | 0.879 | F 91% |
| 140 | 7.79 to 8.02 | 1.19 | 0.07 | 0.877 | F 93% |
| 141 | 7.83 to 8.06 | 1.19 | 0.10 | 0.876 | F 92% |
| 142 | 7.86 to 8.16 | 1.15 | 0.12 | 0.874 | F 91% |
| 143 | 7.94 to 8.25 | 1.13 | 0.16 | 0.872 | F 90% |
| 144 | 8.01 to 8.31 | 1.12 | 0.08 | 0.869 | F 90% |
| 145 | 8.05 to 8.42 | 1.10 | 0.07 | 0.867 | F 90% |
| 146 | 8.08 to 8.45 | 1.04 | 0.08 | 0.865 | F 89% |
| 147 | 8.39 to 8.50 | 1.11 | 0.06 | 0.861 | F 95% |
| 148 | 8.41 to 8.57 | 1.03 | 0.07 | 0.859 | F 94% |
| 149 | 8.54 to 8.63 | 0.95 | 0.09 | 0.857 | F 94% |
| 150 | 8.56 to 8.70 | 0.94 | 0.08 | 0.855 | F 94% |
| 151 | 8.62 to 8.83 | 0.91 | 0.10 | 0.852 | F 95% |
| 152 | 8.73 to 8.86 | 0.89 | 0.12 | 0.850 | F 95% |
| 153 | 8.79 to 8.93 | 0.88 | 0.11 | 0.848 | F 96% |
| 154 | 8.82 to 9.00 | 0.85 | 0.14 | 0.846 | F 96% |
| 155 | 8.92 to 9.24 | 0.84 | 0.08 | 0.841 | F 96% |
| 156 | 8.98 to 9.27 | 0.87 | 0.07 | 0.839 | F 95% |
| 157 | 9.11 to 9.44 | 0.85 | 0.08 | 0.836 | F 96% |
| 158 | 9.13 to 9.50 | 0.84 | 0.06 | 0.834 | F 96% |
| 159 | 9.24 to 9.53 | 0.87 | 0.05 | 0.831 | F 95% |
| 160 | 9.33 to 9.61 | 0.86 | 0.07 | 0.828 | F 95% |
| 161 | 9.40 to 9.65 | 0.84 | 0.06 | 0.825 | F 95% |
| 162 | 9.58 to 9.68 | 0.80 | 0.03 | 0.823 | F 96% |
| 163 | 9.63 to 9.91 | 0.85 | 0.04 | 0.819 | F 95% |
| 164 | 9.76 to 10.04 | 0.85 | 0.04 | 0.815 | F 95% |
| 165 | 9.87 to 10.16 | 0.83 | 0.10 | 0.811 | F 96% |
| 166 | 9.93 to 10.22 | 0.83 | 0.10 | 0.809 | F 95% |
| 167 | 9.99 to 10.34 | 0.86 | 0.11 | 0.805 | F 94% |
| 168 | 10.14 to 10.40 | 0.87 | 0.10 | 0.802 | F 95% |
| 169 | 10.37 to 10.57 | 0.66 | 0.06 | 0.795 | F 92% |
| 170 | 10.52 to 10.63 | 0.77 | 0.11 | 0.792 | F 93% |
| 171 | 10.64 to 10.78 | 0.66 | 0.08 | 0.787 | F 91% |
| 172 | 10.83 to 11.22 | 0.59 | 0.03 | 0.780 | F 89% |
| 173 | 11.22 to 11.97 | 0.54 | 0.09 | 0.757 | F 95% |
| 174 | 11.43 to 12.02 | 0.67 | 0.05 | 0.750 | F 92% |
| 175 | 11.88 to 12.10 | 0.69 | 0.02 | 0.743 | F 94% |
| 176 | 12.04 to 12.39 | 0.65 | 0.02 | 0.734 | F 95% |
| 177 | 12.28 to 12.46 | 0.66 | 0.01 | 0.729 | F 96% |
| 178 | 12.34 to 12.70 | 0.68 | 0.02 | 0.723 | F 97% |
| 179 | 12.57 to 12.80 | 0.71 | 0.00 | 0.718 | F 96% |
| 180 | 12.68 to 13.10 | 0.75 | 0.01 | 0.711 | F 96% |

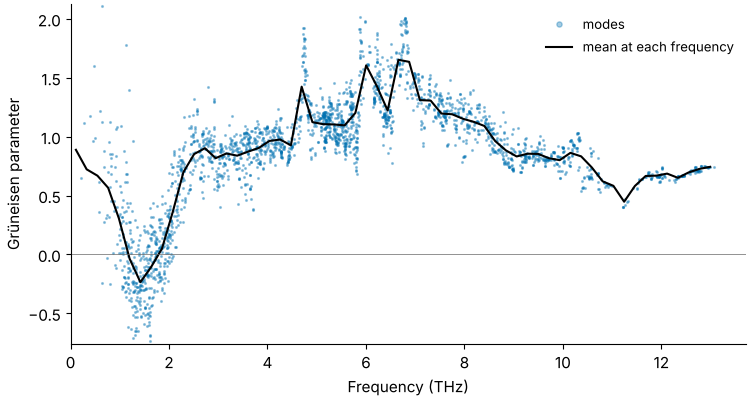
The volume Grüneisen parameters of 2,500 modes of S1 picked at random from the mesh, of which 3 lie outside the plot. A positive one softens as the crystal swells. Modes with a negative one hold 9.1% of the heat capacity at 300 K.

### Expansion to first order

Warming at a fixed cell builds up a thermal pressure, positive in compression, whose slope with temperature is Σ c·γᵢ/V over the modes, where c is a mode's heat capacity. Letting the cell yield turns that into α = S·Σ c·γ/V. At 300 K, Cv = 2.7730 k per atom and V = 21.590 Å³ per atom, so Cv/V = 1.7733 MPa/K.

| Direction | γ, weighted by heat capacity | Thermal pressure's slope (MPa/K) | α (10⁻⁶/K) |
| --- | --- | --- | --- |
| xx | 0.632 | 1.122 | 12.35 |
| yy | 0.899 | 1.593 | 8.97 |
| zz | 1.026 | 1.819 | 11.66 |
| yz | 0.000 | 0.000 | 0.00 |
| xz | −0.177 | −0.314 | 4.34 |
| xy | 0.000 | 0.000 | 0.00 |

The first three add up to a volume coefficient of 33.0×10⁻⁶/K, and the shears are engineering strains. The tensor's principal values are 9.0, 9.8, 14.2×10⁻⁶/K. Zero-point motion alone swells the static cell by 0.49% in volume. The heat capacity at constant pressure adds T·V·α·C·α, which is 0.0225 k per atom at 300 K.

| T (K) | γ = αBV/Cv | α along a (10⁻⁶/K) | along b | along c | α volume | Volume over the static one (%) | Cp (J/(K mol of atoms)) |
| --- | --- | --- | --- | --- | --- | --- | --- |
| 30 | 0.403 | 3.06 | −0.92 | 0.42 | 3.22 | 0.489 | 3.797 |
| 40 | 0.472 | 4.31 | −0.57 | 0.93 | 5.60 | 0.494 | 5.646 |
| 50 | 0.530 | 5.48 | 0.04 | 1.66 | 8.33 | 0.501 | 7.470 |
| 75 | 0.617 | 7.82 | 2.02 | 3.79 | 15.07 | 0.530 | 11.625 |
| 100 | 0.652 | 9.35 | 3.85 | 5.62 | 20.38 | 0.575 | 14.884 |
| 125 | 0.667 | 10.34 | 5.29 | 6.98 | 24.18 | 0.631 | 17.280 |
| 150 | 0.673 | 10.99 | 6.35 | 7.95 | 26.84 | 0.695 | 19.015 |
| 200 | 0.678 | 11.74 | 7.72 | 9.14 | 30.12 | 0.838 | 21.218 |
| 250 | 0.679 | 12.13 | 8.50 | 9.80 | 31.91 | 0.994 | 22.472 |
| 300 | 0.680 | 12.35 | 8.97 | 10.19 | 32.97 | 1.156 | 23.243 |
| 350 | 0.680 | 12.49 | 9.27 | 10.44 | 33.65 | 1.323 | 23.752 |
| 400 | 0.680 | 12.58 | 9.48 | 10.60 | 34.11 | 1.492 | 24.108 |
| 450 | 0.680 | 12.65 | 9.62 | 10.72 | 34.42 | 1.663 | 24.370 |
| 500 | 0.680 | 12.69 | 9.73 | 10.81 | 34.66 | 1.836 | 24.571 |
| 600 | 0.680 | 12.75 | 9.87 | 10.92 | 34.96 | 2.184 | 24.864 |
| 700 | 0.680 | 12.79 | 9.95 | 10.99 | 35.15 | 2.535 | 25.073 |
| 800 | 0.680 | 12.81 | 10.01 | 11.03 | 35.27 | 2.887 | 25.236 |
| 900 | 0.680 | 12.83 | 10.05 | 11.06 | 35.36 | 3.240 | 25.371 |
| 1000 | 0.680 | 12.84 | 10.08 | 11.09 | 35.42 | 3.594 | 25.490 |

Under 30 K the mesh is too coarse for the few modes that count.

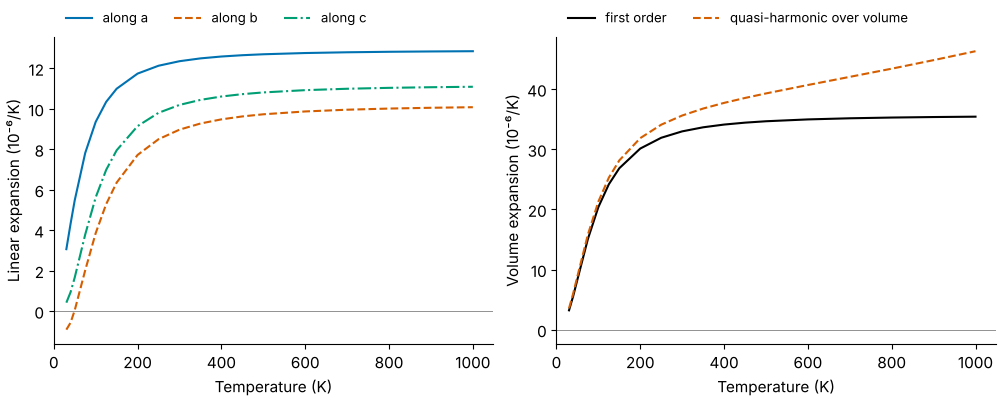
The coefficients of thermal expansion of S1, along the conventional cell's axes to first order (left) and of its volume (right). The quasi-harmonic curve ends where its least free energy leaves the volumes in the fit, or at 1,000 K.

### The quasi-harmonic approximation over volume

At each of these volumes the cell's shape and the atoms were relaxed in the static potential, and the phonons were calculated again. Energies are in meV per atom, the static one being measured from the static minimum.

| Change (%) | Volume (Å³/atom) | Static energy | Static pressure (GPa) | Lowest mode (THz) | Mean (THz) | Phonons' free energy at 0 K | 300 K | 600 K | 900 K | In the fit |
| --- | --- | --- | --- | --- | --- | --- | --- | --- | --- | --- |
| −3.5 | 20.835 | 3.28 | 1.449 | 0.16 | 5.604 | 34.76 | −20.11 | −152.72 | −324.81 | yes |
| −2.0 | 21.159 | 1.04 | 0.784 | 0.16 | 5.540 | 34.36 | −21.05 | −154.49 | −327.44 | yes |
| −1.0 | 21.375 | 0.26 | 0.381 | 0.15 | 5.502 | 34.13 | −21.54 | −155.40 | −328.79 | yes |
| 0.0 | 21.590 | 0.00 | 0.000 | 0.15 | 5.464 | 33.89 | −22.06 | −156.38 | −330.24 | yes |
| 1.0 | 21.806 | 0.24 | −0.350 | 0.15 | 5.424 | 33.65 | −22.70 | −157.60 | −332.05 | yes |
| 2.0 | 22.022 | 0.93 | −0.672 | 0.15 | 5.387 | 33.42 | −23.30 | −158.72 | −333.72 | yes |
| 3.5 | 22.346 | 2.74 | −1.109 | 0.15 | 5.335 | 33.10 | −24.09 | −160.23 | −335.96 | yes |
| 5.0 | 22.670 | 5.38 | −1.494 | 0.14 | 5.285 | 32.79 | −24.92 | −161.82 | −338.33 | yes |
| 7.0 | 23.102 | 10.02 | −1.933 | 0.14 | 5.223 | 32.40 | −26.00 | −163.88 | −341.39 | yes |
| 9.5 | 23.642 | 17.27 | −2.358 | 0.13 | 5.151 | 31.95 | −27.32 | −166.43 | −345.18 | yes |

The static energy is fitted by a third-order Birch–Murnaghan curve, which gives the calculated pressures within 0.02 GPa, and the phonons' free energy by a parabola, which misses it at 300 K by at most 0.072 meV per atom. Their sum F is least at the equilibrium volume. There B = V·∂²F/∂V², α = (∂s/∂V)/B with s the entropy, and Cp = Cv + T·V·B·α².

| T (K) | Volume (Å³/atom) | B (GPa) | α volume (10⁻⁶/K) | The same to first order | Cp (J/(K mol of atoms)) |
| --- | --- | --- | --- | --- | --- |
| 0 | 21.6937 | 35.7 | 0.0 | 0.0 | 0.000 |
| 50 | 21.6972 | 35.6 | 8.9 | 8.3 | 7.511 |
| 75 | 21.7042 | 35.4 | 15.8 | 15.1 | 11.676 |
| 100 | 21.7140 | 35.3 | 21.3 | 20.4 | 14.935 |
| 125 | 21.7266 | 35.1 | 25.3 | 24.2 | 17.327 |
| 150 | 21.7414 | 34.9 | 28.1 | 26.8 | 19.056 |
| 200 | 21.7744 | 34.5 | 31.8 | 30.1 | 21.246 |
| 250 | 21.8102 | 34.1 | 34.1 | 31.9 | 22.489 |
| 300 | 21.8480 | 33.7 | 35.6 | 33.0 | 23.252 |
| 350 | 21.8880 | 33.2 | 36.8 | 33.7 | 23.755 |
| 400 | 21.9287 | 32.8 | 37.7 | 34.1 | 24.107 |
| 450 | 21.9701 | 32.3 | 38.5 | 34.4 | 24.367 |
| 500 | 22.0129 | 31.9 | 39.3 | 34.7 | 24.567 |
| 600 | 22.1014 | 31.0 | 40.7 | 35.0 | 24.863 |
| 700 | 22.1933 | 30.1 | 42.0 | 35.1 | 25.080 |
| 800 | 22.2880 | 29.2 | 43.4 | 35.3 | 25.258 |
| 900 | 22.3869 | 28.3 | 44.8 | 35.4 | 25.415 |
| 1000 | 22.4887 | 27.4 | 46.3 | 35.4 | 25.562 |

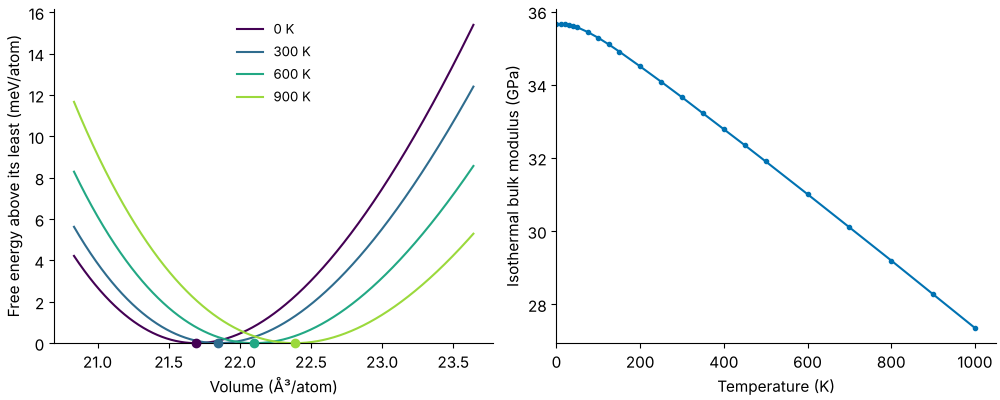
The fitted quasi-harmonic free energy of S1 against volume, each curve measured from its own lowest value, with a dot on each minimum that lies inside the range (left). The bulk modulus is the curvature at the minimum (right).

### Error bars

The first-order calculation was repeated with a supercell of 720 atoms, a mesh of 8×4×4 and strains of ±1.0%. Its lowest mode is 0.25 THz. At 300 K the two runs give the following.

| Run | α along a (10⁻⁶/K) | along b | along c | α volume | γ = αBV/Cv | Static B (GPa) | Cp (J/(K mol of atoms)) | Entropy (J/(K mol of atoms)) |
| --- | --- | --- | --- | --- | --- | --- | --- | --- |
| Main | 12.35 | 8.97 | 10.19 | 32.97 | 0.68 | 36.56 | 23.24 | 34.05 |
| Repeated | 12.42 | 9.37 | 9.84 | 32.22 | 0.66 | 36.46 | 23.24 | 34.05 |

The fit over volume was repeated without an outer volume.

| Fit | B (GPa) | α volume (10⁻⁶/K) |
| --- | --- | --- |
| All volumes | 33.66 | 35.61 |
| Without the smallest | 33.80 | 35.34 |
| Without the largest | 33.61 | 35.68 |

| Value | Source | Arithmetic | Change |
| --- | --- | --- | --- |
| Volume expansion, first order (10⁻⁶/K) | supercell, mesh and strain | 32.22 − 32.97 | −0.75 |
| Volume expansion, first order (10⁻⁶/K) | the two theories | 35.61 − 32.97 | 2.64 |
| Volume expansion, quasi-harmonic over volume (10⁻⁶/K) | the two theories | 32.97 − 35.61 | −2.64 |
| Volume expansion, quasi-harmonic over volume (10⁻⁶/K) | the fit's range | 35.34 − 35.61 | −0.27 |
| Grüneisen parameter, αBV/Cv | supercell, mesh and strain | 0.66 − 0.68 | −0.02 |
| Grüneisen parameter, αBV/Cv | the two theories | 2.64 × 0.0206, which is BV/Cv in 10⁶ K | 0.05 |
| Cp (J/(K mol of atoms)) | supercell, mesh and strain | 23.24 − 23.24 | 0.00 |
| Cp (J/(K mol of atoms)) | the expansion's bar | 2 × 2.74/32.97 × 0.19, which is Cp − Cv | 0.03 |
| Vibrational entropy (J/(K mol of atoms)) | supercell, mesh and strain | 34.05 − 34.05 | 0.00 |
| Static bulk modulus (GPa) | supercell, mesh and strain | 36.46 − 36.56 | −0.10 |
| Bulk modulus, quasi-harmonic over volume (GPa) | the fit's range | 33.80 − 33.66 | 0.14 |

A value's bar is the root of the sum of the squares of its changes, and at least one in the last place that is printed.

## The polymorph's values

| At 300 K | Value | Error bar | The bar covers |
| --- | --- | --- | --- |
| Volume expansion, first order (10⁻⁶/K) | 33.0 | ±2.7 | supercell, mesh and strain; the two theories |
| Volume expansion, quasi-harmonic over volume (10⁻⁶/K) | 35.6 | ±2.7 | the two theories; the fit's range |
| Grüneisen parameter, αBV/Cv | 0.68 | ±0.05 | supercell, mesh and strain; the two theories |
| Cp (J/(K mol of atoms)) | 23.24 | ±0.03 | supercell, mesh and strain; the expansion's bar |
| Vibrational entropy (J/(K mol of atoms)) | 34.05 | ±0.01 | supercell, mesh and strain |
| Static bulk modulus (GPa) | 36.6 | ±0.1 | supercell, mesh and strain |
| Bulk modulus, quasi-harmonic over volume (GPa) | 33.7 | ±0.1 | the fit's range |
| Cp (J/(g K)) | 0.317 | ±0.001 | supercell, mesh and strain; the expansion's bar |
| Debye temperature of the hot limit, from the mean square frequency (K) | 387 | not calculated | nothing |

The linear expansion of S1 at 300 K, to first order and in 10⁻⁶/K, is:

| Run | Along a | Along b | Along c | Least principal value | Middle | Greatest |
| --- | --- | --- | --- | --- | --- | --- |
| Main | 12.3 | 9.0 | 10.2 | 9.0 | 9.8 | 14.2 |
| Repeated with other settings | 12.4 | 9.4 | 9.8 | 9.4 | 9.8 | 13.0 |

No bar covers anharmonicity beyond the quasi-harmonic level or the functional's error. The potential has no spins, so magnetic order, its heat capacity and its coupling to the lattice are left out. No separate long-range electric term is added to the phonons, so the splitting of longitudinal from transverse optical modes is missing at Γ and rough near it. Values above room temperature assume that the phase survives.
